# Isotope shifts of the vibrations: NaZn2AsSe, polymorph F2-1

The nominal charges in NaZn2AsSe are Na +1, Zn +2, As -3 and Se -2.

The modes are from r²SCAN+rVV10, in our DFT code.

Changing an isotope changes the masses and leaves the force constants alone, so the shifts show which atoms each line belongs to. The dynamical matrix was built again from the force constants that were calculated for the vibrations at Γ, with each of the elements below in turn given another mass, and modes were paired by the overlap of their eigenvectors. A star marks a pair whose squared overlap is under 0.7, where the new mass mixes neighbouring modes and the shift means little. The masses are physical constants.

| Element | Usual mass (amu) | Substituted mass (amu) |
| --- | --- | --- |
| Zn | 65.380 | 67.925 |
| Se | 78.971 | 81.917 |

| cm⁻¹ | Symmetry | Zn's share (%), and shift with ⁶⁸Zn (cm⁻¹) | Se's share (%), and shift with ⁸²Se (cm⁻¹) |
| --- | --- | --- | --- |
| 12.9 | A′ | 43, -0.11 | 28, -0.07 |
| 12.9 | A″ | 43, -0.11 | 28, -0.07 |
| 14.8 | A′ | 43, -0.12 | 25, -0.07 |
| 14.8 | A″ | 43, -0.12 | 25, -0.07 |
| 25.8 | A′ | 45, -0.22 | 20, -0.10 |
| 25.8 | A″ | 45, -0.22 | 20, -0.10 |
| 26.0 | A′ | 45, -0.23 | 24, -0.12 |
| 26.2 | A′ | 46, -0.23 | 24, -0.12 |
| 28.5 | A″ | 44, -0.24 | 27, -0.14 |
| 28.5 | A′ | 44, -0.24 | 27, -0.14 |
| 37.4 | A′ | 48, -0.34 | 26, -0.18 |
| 37.4 | A″ | 48, -0.34 | 26, -0.18 |
| 41.9 | A″ | 41, -0.33 | 25, -0.19 |
| 41.9 | A′ | 41, -0.33 | 25, -0.19 |
| 47.8 | A′ | 52, -0.48 | 24, -0.22 |
| 48.4 | A′ | 52, -0.48 | 25, -0.22 |
| 49.0 | A″ | 45, -0.43 | 24, -0.22 |
| 49.0 | A′ | 45, -0.43 | 24, -0.22 |
| 50.1 | A″ | 46, -0.44 | 27, -0.25 |
| 50.1 | A′ | 46, -0.44 | 27, -0.25 |
| 55.5 | A″ | 48, -0.51 | 28, -0.28 |
| 55.5 | A′ | 48, -0.51 | 28, -0.28 |
| 56.4 | A′ | 47, -0.51 | 25, -0.25 |
| 56.4 | A″ | 47, -0.51 | 25, -0.25 |
| 57.5 | A′ | 63, -0.70 | 19, -0.21 |
| 58.4 | A′ | 48, -0.54 | 26, -0.27 |
| 58.4 | A″ | 48, -0.54 | 26, -0.27 |
| 63.3 | A′ | 82, -0.98 | 11, -0.12 |
| 71.4 | A′ | 89, -1.20 | 5, -0.06 |
| 74.2 | A′ | 89, -1.25 | 5, -0.07 |
| 77.5 | A′ | 78, -1.14 | 9, -0.13 |
| 77.9 | A′ | 80, -1.18 | 8, -0.12 |
| 79.0 | A′ | 77, -1.15 | 10, -0.14 |
| 120.9 | A″ | 15, -0.35 | 0, 0.00 |
| 121.1 | A′ | 15, -0.36 | 0, 0.00 |
| 122.3 | A′ | 20, -0.49 | 0, 0.00 |
| 122.4 | A″ | 19, -0.47 | 0, 0.00 |
| 122.5 | A′ | 19, -0.47 | 0, 0.00 |
| 122.6 | A″ | 20, -0.49 | 0, 0.00 |
| 124.0 | A″ | 6, -0.15 | 0, 0.00 |
| 124.1 | A′ | 6, -0.15 | 0, 0.00 |
| 135.5 | A′ | 5, -0.14 | 48, -1.18 |
| 137.6 | A′ | 5, -0.14 | 0, 0.00 |
| 137.6 | A′ | 5, -0.15 | 0, 0.00 |
| 137.6 | A″ | 5, -0.15 | 0, 0.00 |
| 137.7 | A″ | 5, -0.15 | 0, 0.00 |
| 141.7 | A′ | 5, -0.14 | 47, -1.21 |
| 144.5 | A′ | 5, -0.14 | 45, -1.20 |
| 145.7 | A″ | 50, -1.37 | 49, -1.28 |
| 145.7 | A′ | 50, -1.37 | 49, -1.28 |
| 145.7 | A′ | 50, -1.36 | 49, -1.28 |
| 145.8 | A″ | 50, -1.37 | 49, -1.28 |
| 147.8 | A″ | 48, -1.33 | 49, -1.29 |
| 147.8 | A′ | 48, -1.33 | 49, -1.29 |
| 148.7 | A″ | 41, -1.11 | 49, -1.31 |
| 148.7 | A′ | 41, -1.13 | 49, -1.31 |
| 148.7 | A′ | 40, -1.11 | 49, -1.31 |
| 148.8 | A″ | 41, -1.12 | 49, -1.31 |
| 152.2 | A′ | 3, -0.09 | 59, -1.62 |
| 154.3 | A′ | 3, -0.10 | 60, -1.68 |
| 155.9 | A″ | 47, -1.38 | 50, -1.40 |
| 156.0 | A′ | 47, -1.37 | 50, -1.40 |
| 157.8 | A′ | 4, -0.12 | 62, -1.79 |
| 166.8 | A′ | 5, -0.16 | 5, -0.15 |
| 199.1 | A′ | 23, -0.94 | 8, -0.29 |
| 204.6 | A′ | 22, -0.89 | 5, -0.19 |
| 205.3 | A′ | 25, -1.04 | 9, -0.33 |
| 208.6 | A′ | 1, -0.05 | 18, -0.67 |
| 209.0 | A′ | 1, -0.03 | 19, -0.69 |
| 219.4 | A′ | 48, -1.94 | 5, -0.17 |
| 229.1 | A′ | 48, -2.01 | 2, -0.09 |
| 233.2 | A′ | 59, -2.56 | 5, -0.22* |
| 233.2 | A′ | 58, -2.56 | 5, -0.22* |
| 235.4 | A′ | 47, -2.01 | 4, -0.16 |
| 238.3 | A′ | 43, -1.86 | 3, -0.14 |
| 260.7 | A″ | 52, -2.56 | 0, 0.00 |
| 260.8 | A′ | 52, -2.56 | 0, 0.00 |
| 262.2 | A′ | 52, -2.57 | 0, 0.00 |
| 262.2 | A″ | 52, -2.57 | 0, 0.00 |
| 262.2 | A′ | 52, -2.57 | 0, 0.00 |
| 262.2 | A″ | 52, -2.57 | 0, 0.00 |
| 266.1 | A′ | 52, -2.62 | 0, 0.00 |
| 266.1 | A′ | 52, -2.62 | 0, 0.00 |
| 266.1 | A″ | 52, -2.62 | 0, 0.00 |
| 266.2 | A″ | 52, -2.62 | 0, 0.00 |
| 278.8 | A″ | 52, -2.73 | 0, 0.00 |
| 278.8 | A′ | 52, -2.73 | 0, 0.00 |

For a small change of mass, or a mode that the element dominates, and unless the mode mixes with a near one of its own symmetry, a shift is close to ω[√(1 − s(1 − m/m′)) − 1], where m and m′ are the two masses and s is the element's share of the kinetic energy. That is exact for a diatomic molecule, and for any mode to first order in the change of mass. For the mode at 279 cm⁻¹ (A′) with ⁶⁸Zn that is 278.8 × [√(1 − 0.521 × 0.0375) − 1] = -2.74 cm⁻¹, against -2.73 from the whole matrix. The shifts are harmonic, and leave out the change of volume and the disorder of a mixture of isotopes.

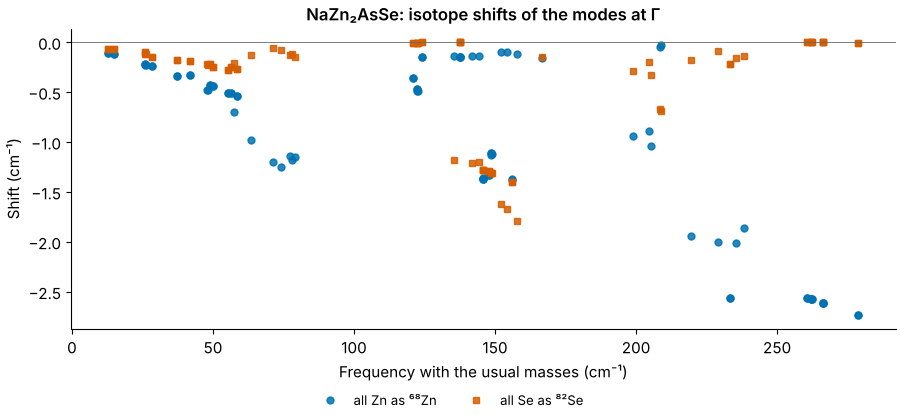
How far each real mode at Γ of polymorph F2-1 of NaZn2AsSe moves when all atoms of one element are given another isotope's mass.
